# Infrared spectrum and reflectivity: Sc2SnI8, polymorph F1

The nominal charges in Sc2SnI8 are Sc +3, Sn +2 and I -1.

The state of this polymorph that was run is F1-1.

## The lines

A vibration absorbs infrared light if it moves charge. Its dipole p is the sum over the atoms of the Born charge times the mass-weighted eigenvector over the root of the mass. The modes are from r²SCAN+rVV10 and the Born charges from r²SCAN, both in our DFT code. A line's strength, averaged over directions, is 974.88 |p|² in km/mol of cells, with p in e/√amu. For the strongest, at 188 cm⁻¹ (Au), that is 974.88 × 1.51735 = 1479.2 km/mol, or 739.6 for each of the cell's 2 formula units.

| cm⁻¹ | µm | Symmetry | Strength (km/mol per formula unit) | Share of all (%) | Share along x, y, z (%) | Kinetic energy and motion |
| --- | --- | --- | --- | --- | --- | --- |
| 20.7 | 483.0 | Au | 0.0901 | 0.0 | 54 36 10 | I 82% |
| 24.4 | 409.9 | Au | 0.0216 | 0.0 | 5 92 3 | I 85% |
| 41.7 | 239.9 | Au | 0.282 | 0.0 | 81 15 4 | I 90% |
| 44.9 | 222.6 | Au | 0.585 | 0.0 | 16 8 76 | I 99% |
| 48.7 | 205.3 | Au | 2.47 | 0.1 | 6 6 87 | I 81%, Sn 15% |
| 53.8 | 186.0 | Au | 2.33 | 0.1 | 97 2 2 | I 88% |
| 58.7 | 170.4 | Au | 1.08 | 0.0 | 82 17 2 | I 89% |
| 59.9 | 166.8 | Au | 1.86 | 0.1 | 84 15 2 | I 89% |
| 68.2 | 146.6 | Au | 73.6 | 3.0 | 100 0 0 | I 69%, Sn 31%; stretches Sn–I |
| 71.5 | 139.8 | Au | 14.5 | 0.6 | 72 1 27 | I 89% |
| 72.5 | 137.9 | Au | 10.1 | 0.4 | 32 8 59 | I 93% |
| 77.4 | 129.2 | Au | 10.6 | 0.4 | 8 17 75 | I 82% |
| 78.4 | 127.5 | Au | 46.7 | 1.9 | 0 8 92 | I 80%, Sn 17% |
| 80.0 | 125.0 | Au | 9.37 | 0.4 | 1 12 86 | I 93% |
| 88.9 | 112.5 | Au | 7.44 | 0.3 | 85 12 3 | I 96% |
| 89.2 | 112.1 | Au | 20.4 | 0.8 | 89 1 10 | I 93% |
| 97.0 | 103.1 | Au | 21.6 | 0.9 | 55 3 42 | I 99% |
| 98.3 | 101.7 | Au | 36.0 | 1.5 | 96 1 3 | I 98% |
| 100.5 | 99.5 | Au | 7.27 | 0.3 | 42 4 54 | I 99% |
| 103.1 | 97.0 | Au | 170 | 7.0 | 99 0 1 | I 66%, Sn 32%; stretches Sn–I |
| 117.3 | 85.2 | Au | 20.9 | 0.9 | 55 42 3 | I 56%, Sn 40%; stretches Sn–I |
| 118.9 | 84.1 | Au | 0.271 | 0.0 | 8 23 69 | I 99% |
| 122.2 | 81.8 | Au | 0.601 | 0.0 | 9 12 79 | I 100% |
| 129.7 | 77.1 | Au | 240 | 9.9 | 0 8 92 | I 51%, Sn 46%; stretches Sn–I |
| 165.5 | 60.4 | Au | 259 | 10.7 | 99 0 1 | Sc 80%, I 19%; stretches Sc–I |
| 188.3 | 53.1 | Au | 740 | 30.5 | 0 9 91 | Sc 82%; stretches Sc–I |
| 201.3 | 49.7 | Au | 443 | 18.2 | 99 0 1 | Sc 85%; stretches Sc–I |
| 206.0 | 48.5 | Au | 54.2 | 2.2 | 10 88 2 | Sc 79%, I 16%; stretches Sc–I |
| 238.6 | 41.9 | Au | 58.1 | 2.4 | 4 94 2 | Sc 87%; stretches Sc–I |
| 244.7 | 40.9 | Au | 177 | 7.3 | 4 79 16 | Sc 87%; stretches Sc–I |

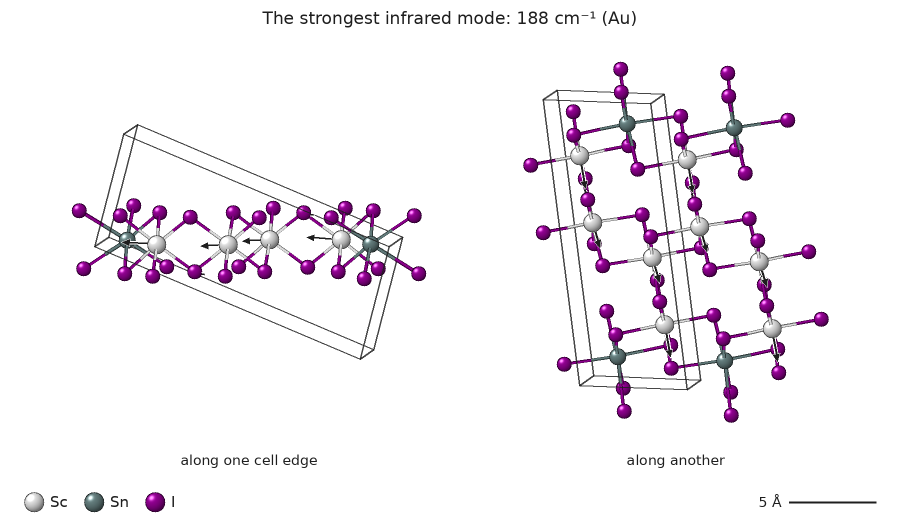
The strongest infrared mode of polymorph F1 of Sc2SnI8, at 188 cm⁻¹ (Au). Its kinetic energy and motion: Sc 82%; stretches Sc–I. The arrows give the atoms' displacements, much enlarged and seen along two edges of the cell. Those under 15% of the largest are left out.

## The spectrum

A line's oscillator tensor is S(αβ) = 4π(e²/4πε₀) p(α) p(β)/V, with e²/4πε₀ = 14.400 eV Å and V = 857.58 Å³, times 521.47² to put it in cm⁻². With ε∞, from the permittivity's run, in the last row:

| cm⁻¹ | S xx | yy | zz | yz | xz | xy |
| --- | --- | --- | --- | --- | --- | --- |
| 20.7 | 6 | 4 | 1 | -2 | 2 | -5 |
| 24.4 | 0 | 2 | 0 | 0 | 0 | -1 |
| 41.7 | 27 | 5 | 1 | 3 | 6 | 12 |
| 44.9 | 11 | 6 | 52 | -17 | -24 | 8 |
| 48.7 | 19 | 18 | 254 | -68 | 69 | -19 |
| 53.8 | 265 | 5 | 5 | 5 | 35 | 36 |
| 58.7 | 104 | 21 | 2 | 7 | -15 | -47 |
| 59.9 | 183 | 32 | 4 | -11 | 27 | -76 |
| 68.2 | 8653 | 5 | 10 | 7 | 296 | 213 |
| 71.5 | 1226 | 20 | 458 | -95 | 749 | -155 |
| 72.5 | 381 | 100 | 703 | -265 | -517 | 195 |
| 77.4 | 94 | 214 | 939 | -448 | -297 | 142 |
| 78.4 | 1 | 446 | 5054 | -1502 | 65 | -19 |
| 80.0 | 16 | 135 | 953 | -359 | -122 | 46 |
| 88.9 | 744 | 103 | 30 | -55 | 149 | -276 |
| 89.2 | 2135 | 19 | 252 | 69 | -734 | -202 |
| 97.0 | 1400 | 71 | 1067 | -275 | -1222 | 315 |
| 98.3 | 4055 | 62 | 123 | -87 | 706 | -501 |
| 100.5 | 360 | 35 | 460 | -127 | -407 | 113 |
| 103.1 | 19769 | 64 | 145 | -96 | 1696 | -1123 |
| 117.3 | 1340 | 1032 | 84 | 294 | 335 | 1176 |
| 118.9 | 3 | 7 | 22 | -13 | 8 | -4 |
| 122.2 | 6 | 9 | 56 | -22 | 19 | -7 |
| 129.7 | 1 | 2249 | 26049 | -7654 | 162 | -48 |
| 165.5 | 30186 | 107 | 196 | 145 | -2435 | -1797 |
| 188.3 | 154 | 7523 | 79386 | -24438 | 3492 | -1075 |
| 201.3 | 51478 | 194 | 452 | 296 | -4824 | -3159 |
| 206.0 | 616 | 5639 | 120 | 821 | -271 | -1863 |
| 238.6 | 256 | 6448 | 133 | -926 | -185 | 1285 |
| 244.7 | 923 | 16526 | 3393 | 7488 | 1769 | 3905 |
| ε∞ | 5.714 | 4.526 | 5.581 | -0.357 | -0.013 | -0.036 |

Each line is a damped oscillator, which adds S/(ω₀² − ω² − iγω) to ε∞. A harmonic calculation gives no γ, so for drawing and tabulating the curves it is set to 3 cm⁻¹ plus 2% of ω₀, which is a setting and not a result. The peaks' heights rest on that, and their areas don't. With the complex index N = √ε, the reflectivity at normal incidence is |(N − 1)/(N + 1)|² and the absorption coefficient is 4πω Im N, with ω in cm⁻¹. Where a line is strong enough for its longitudinal frequency to lie well above it compared with the damping, the real part of the permittivity along its polarisation is negative over much of the range between the two, so light of that polarisation is strongly reflected there (a reststrahlen band), with a peak reflectivity that depends on the assumed damping. The permittivity has off-diagonal entries, which mix the polarisations, so these curves from its diagonal are approximate.

| cm⁻¹ | ε xx (real, imaginary) | ε yy (real, imaginary) | ε zz (real, imaginary) | Reflectivity along x, y, z (%) | Mean absorption (cm⁻¹) |
| --- | --- | --- | --- | --- | --- |
| 4 | 13.47, 0.02 | 5.72, 0.00 | 11.18, 0.01 | 32.7 16.8 29.1 | 0.0704 |
| 8 | 13.51, 0.04 | 5.72, 0.00 | 11.20, 0.02 | 32.8 16.8 29.2 | 0.288 |
| 12 | 13.59, 0.06 | 5.73, 0.01 | 11.24, 0.03 | 32.9 16.9 29.2 | 0.681 |
| 16 | 13.71, 0.08 | 5.75, 0.01 | 11.30, 0.04 | 33.0 16.9 29.3 | 1.37 |
| 20 | 13.86, 0.17 | 5.76, 0.06 | 11.38, 0.07 | 33.2 17.0 29.4 | 3.77 |
| 24 | 13.98, 0.14 | 5.73, 0.05 | 11.46, 0.07 | 33.4 16.9 29.6 | 4.00 |
| 28 | 14.24, 0.16 | 5.74, 0.02 | 11.59, 0.09 | 33.8 16.9 29.8 | 4.57 |
| 32 | 14.56, 0.21 | 5.78, 0.02 | 11.75, 0.11 | 34.2 17.0 30.1 | 6.36 |
| 36 | 14.96, 0.27 | 5.81, 0.03 | 11.97, 0.15 | 34.7 17.1 30.4 | 9.42 |
| 40 | 15.50, 0.44 | 5.86, 0.05 | 12.28, 0.24 | 35.4 17.3 30.9 | 16.8 |
| 44 | 16.01, 0.58 | 5.88, 0.08 | 12.70, 0.61 | 36.0 17.3 31.6 | 32.3 |
| 48 | 16.94, 0.81 | 5.91, 0.13 | 12.66, 1.47 | 37.1 17.4 31.7 | 66.8 |
| 52 | 18.26, 1.57 | 5.92, 0.09 | 12.12, 0.64 | 38.6 17.4 30.7 | 64.1 |
| 56 | 18.91, 2.08 | 6.02, 0.13 | 12.86, 0.46 | 39.4 17.7 31.8 | 77.2 |
| 60 | 21.19, 3.50 | 5.98, 0.26 | 13.66, 0.58 | 41.7 17.6 33.0 | 128 |
| 64 | 26.65, 7.19 | 6.09, 0.15 | 14.77, 0.88 | 46.6 17.9 34.5 | 224 |
| 68 | 18.76, 30.73 | 6.33, 0.24 | 16.62, 1.92 | 55.9 18.6 36.9 | 917 |
| 72 | 1.88, 12.56 | 6.52, 0.66 | 17.52, 5.82 | 43.5 19.3 39.3 | 947 |
| 76 | 6.47, 4.17 | 6.71, 1.28 | 19.33, 10.43 | 24.1 20.1 43.3 | 693 |
| 80 | 10.78, 2.64 | 4.90, 1.55 | 2.96, 13.74 | 29.3 15.6 44.2 | 1039 |
| 84 | 14.75, 3.05 | 5.15, 0.45 | 4.81, 3.47 | 35.1 15.2 19.9 | 437 |
| 88 | 17.82, 7.82 | 5.51, 0.44 | 7.94, 2.11 | 40.6 16.3 23.7 | 505 |
| 92 | 16.19, 6.81 | 5.53, 0.28 | 9.43, 1.68 | 38.6 16.3 26.3 | 448 |
| 96 | 23.06, 12.62 | 5.78, 0.36 | 10.79, 3.06 | 46.6 17.1 29.6 | 726 |
| 100 | 20.16, 23.43 | 5.72, 0.39 | 9.55, 2.73 | 51.9 16.9 27.3 | 1188 |
| 104 | -8.98, 35.71 | 5.81, 0.32 | 10.16, 1.54 | 67.0 17.1 27.6 | 2218 |
| 108 | -9.88, 9.11 | 6.08, 0.27 | 11.64, 1.11 | 68.8 17.9 30.0 | 1643 |
| 112 | -2.90, 3.93 | 6.49, 0.47 | 13.24, 1.26 | 49.5 19.1 32.5 | 1050 |
| 116 | 0.74, 3.66 | 6.67, 1.52 | 15.20, 1.86 | 22.6 20.3 35.2 | 852 |
| 120 | 1.13, 2.33 | 5.48, 1.11 | 17.96, 3.16 | 13.6 16.7 38.7 | 735 |
| 124 | 3.10, 1.27 | 6.19, 0.88 | 22.89, 7.30 | 9.5 18.5 44.2 | 666 |
| 128 | 4.63, 0.94 | 6.58, 2.41 | 25.03, 26.46 | 13.9 21.1 54.3 | 1644 |
| 132 | 5.87, 0.82 | 3.85, 1.96 | -8.16, 21.75 | 17.6 13.6 63.1 | 2551 |
| 136 | 6.98, 0.79 | 4.34, 0.60 | -3.50, 6.23 | 20.5 12.6 50.2 | 1481 |
| 140 | 8.08, 0.84 | 4.81, 0.30 | 1.15, 2.82 | 23.2 14.0 16.5 | 697 |
| 144 | 9.27, 0.98 | 5.12, 0.20 | 3.92, 1.72 | 25.7 15.0 13.2 | 380 |
| 148 | 10.67, 1.26 | 5.35, 0.17 | 5.85, 1.29 | 28.4 15.7 17.9 | 306 |
| 152 | 12.51, 1.85 | 5.55, 0.16 | 7.40, 1.13 | 31.6 16.3 21.7 | 319 |
| 156 | 15.23, 3.25 | 5.74, 0.16 | 8.81, 1.12 | 35.7 16.9 24.8 | 416 |
| 160 | 19.55, 7.62 | 5.94, 0.19 | 10.25, 1.25 | 41.9 17.5 27.7 | 724 |
| 164 | 18.56, 24.23 | 6.15, 0.28 | 11.82, 1.60 | 52.2 18.1 30.5 | 1878 |
| 168 | -6.02, 18.05 | 6.32, 0.31 | 13.59, 2.01 | 59.4 18.6 33.2 | 2725 |
| 172 | -2.56, 6.06 | 6.65, 0.36 | 16.18, 2.79 | 45.6 19.5 36.7 | 1840 |
| 176 | 1.60, 3.15 | 7.12, 0.54 | 19.98, 4.57 | 17.2 20.8 41.0 | 1173 |
| 180 | 4.57, 2.35 | 7.81, 0.98 | 26.06, 9.07 | 16.4 22.6 46.8 | 1195 |
| 184 | 7.16, 2.37 | 8.79, 2.44 | 34.74, 24.12 | 22.3 25.7 55.4 | 2150 |
| 188 | 9.92, 3.12 | 6.60, 6.09 | 9.62, 62.03 | 28.3 28.3 68.3 | 5305 |
| 192 | 13.58, 5.08 | 3.46, 3.00 | -26.27, 28.30 | 34.8 16.4 77.7 | 5728 |
| 196 | 18.87, 11.55 | 4.64, 1.52 | -17.99, 10.22 | 43.7 14.8 80.6 | 4943 |
| 200 | 14.37, 32.45 | 5.80, 1.70 | -11.61, 5.17 | 57.0 18.3 80.5 | 5936 |
| 204 | -14.70, 23.40 | 6.09, 3.43 | -7.99, 3.09 | 69.8 22.0 79.8 | 6963 |
| 208 | -12.14, 8.35 | 3.20, 3.25 | -5.51, 1.98 | 74.7 17.0 78.4 | 5989 |
| 212 | -7.72, 3.82 | 3.53, 1.32 | -3.71, 1.36 | 75.6 11.0 75.3 | 4582 |
| 216 | -4.89, 2.16 | 4.35, 0.79 | -2.37, 1.01 | 73.8 12.8 69.5 | 3640 |
| 220 | -3.05, 1.40 | 5.04, 0.67 | -1.33, 0.80 | 69.5 15.0 58.7 | 2893 |
| 224 | -1.75, 1.00 | 5.72, 0.74 | -0.49, 0.66 | 61.1 17.1 38.3 | 2194 |
| 228 | -0.78, 0.77 | 6.51, 1.02 | 0.22, 0.59 | 45.1 19.4 11.2 | 1545 |
| 232 | -0.01, 0.64 | 7.56, 1.77 | 0.86, 0.58 | 18.6 22.6 2.2 | 1153 |
| 236 | 0.62, 0.63 | 8.55, 3.99 | 1.46, 0.69 | 4.1 27.0 2.7 | 1293 |
| 240 | 1.04, 0.69 | 6.89, 6.73 | 1.99, 1.09 | 2.5 29.8 5.7 | 1879 |
| 244 | 1.26, 0.82 | 3.56, 9.58 | 1.71, 1.99 | 3.2 36.2 10.3 | 2914 |
| 248 | 1.30, 0.56 | -1.52, 5.50 | 0.86, 1.25 | 1.8 39.7 7.2 | 2820 |
| 252 | 1.64, 0.35 | -0.51, 2.22 | 1.25, 0.59 | 1.9 27.0 1.9 | 1658 |
| 256 | 1.95, 0.26 | 0.64, 1.12 | 1.66, 0.37 | 2.9 7.7 2.0 | 861 |
| 260 | 2.21, 0.21 | 1.40, 0.67 | 1.98, 0.27 | 3.9 2.5 3.1 | 480 |
| 264 | 2.44, 0.18 | 1.91, 0.45 | 2.24, 0.21 | 4.9 3.1 4.1 | 319 |
| 268 | 2.63, 0.16 | 2.28, 0.32 | 2.46, 0.18 | 5.7 4.3 5.0 | 236 |
| 272 | 2.81, 0.14 | 2.55, 0.24 | 2.65, 0.15 | 6.4 5.4 5.7 | 186 |
| 276 | 2.96, 0.12 | 2.77, 0.19 | 2.81, 0.13 | 7.0 6.3 6.4 | 153 |
| 280 | 3.10, 0.11 | 2.94, 0.15 | 2.96, 0.12 | 7.6 7.0 7.0 | 129 |
| 284 | 3.23, 0.10 | 3.08, 0.13 | 3.09, 0.11 | 8.1 7.5 7.6 | 112 |
| 288 | 3.34, 0.09 | 3.20, 0.11 | 3.21, 0.10 | 8.6 8.0 8.1 | 98.4 |
| 292 | 3.45, 0.08 | 3.30, 0.09 | 3.32, 0.09 | 9.0 8.4 8.5 | 87.6 |
| 296 | 3.55, 0.08 | 3.39, 0.08 | 3.42, 0.08 | 9.4 8.8 8.9 | 78.8 |

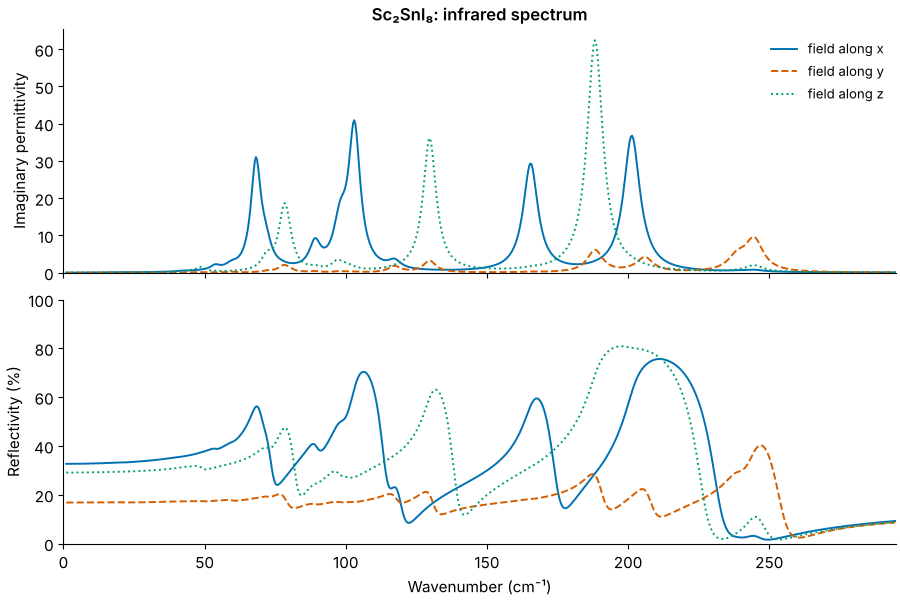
The imaginary permittivity (top) and the reflectivity at normal incidence (bottom) of polymorph F1 of Sc2SnI8, for light polarised along each Cartesian axis. Each line has an assumed width of 3 cm⁻¹ plus 2% of its frequency.

Without damping, the widest bands of negative permittivity are 202–232 cm⁻¹ along x; 245–255 cm⁻¹ along y; 202–227 cm⁻¹ along z. The widest bands were found on a grid that stops at some weak modes' narrow breaks and steps over others; with no break under 0.5 cm⁻¹ ending one, the widest is 188–227 cm⁻¹ along z; only bands with an end that moves by over 3% are named, and only for this ordering.

## Error bars

The whole strength is 2429 ± 6 km/mol per formula unit. Worked out again, it changes by 5.2 with the Born charges raised by the program's estimate of their error.

The error bars are numerical, and rounded up. They leave out the functional's own error, which is usually the larger, and all effects of temperature.

## Limits

Widths are assumed. Overtones, combinations, free carriers and the shifts that a powder's grains cause are left out.
